# Isotope shifts of the vibrations: Mg5Sn4O2F14, polymorph F1

The nominal charges in Mg5Sn4O2F14 are Mg +2, Sn +2, O -2 and F -1.

## Ordering F1-1 (P1)

It stands for 87% of the polymorph at 300 K. Its modes are its own, so what follows isn't averaged with other orderings.

The modes are from r²SCAN+rVV10, in our DFT code.

Changing an isotope changes the masses and leaves the force constants alone, so the shifts show which atoms each line belongs to. The dynamical matrix was built again from the force constants that were calculated for the vibrations at Γ, with each of the elements below in turn given another mass, and modes were paired by the overlap of their eigenvectors. A star marks a pair whose squared overlap is under 0.7, where the new mass mixes neighbouring modes and the shift means little. The masses are physical constants.

| Element | Usual mass (amu) | Substituted mass (amu) |
| --- | --- | --- |
| O | 15.999 | 17.999 |
| Mg | 24.305 | 25.983 |
| Sn | 118.710 | 123.905 |

| cm⁻¹ | Symmetry | O's share (%), and shift with ¹⁸O (cm⁻¹) | Mg's share (%), and shift with ²⁶Mg (cm⁻¹) | Sn's share (%), and shift with ¹²⁴Sn (cm⁻¹) |
| --- | --- | --- | --- | --- |
| 38.3 | A | 4, -0.10 | 13, -0.17 | 46, -0.38 |
| 42.1 | A | 2, -0.06 | 10, -0.14 | 61, -0.54 |
| 50.1 | A | 9, -0.30 | 3, -0.06 | 68, -0.73 |
| 52.7 | A | 1, -0.05 | 4, -0.08 | 70, -0.79 |
| 55.8 | A | 4, -0.14 | 16, -0.31 | 43, -0.51 |
| 61.6 | A | 15, -0.57 | 2, -0.05 | 37, -0.53 |
| 64.6 | A | 2, -0.10 | 1, -0.03 | 59, -0.79 |
| 67.3 | A | 4, -0.17 | 5, -0.12 | 75, -1.08 |
| 68.7 | A | 3, -0.14 | 2, -0.04 | 72, -1.05 |
| 71.9 | A | 3, -0.14 | 6, -0.14 | 64, -0.98 |
| 75.3 | A | 2, -0.10 | 5, -0.14 | 63, -1.04 |
| 78.1 | A | 5, -0.25 | 3, -0.09 | 50, -0.83 |
| 82.6 | A | 6, -0.29 | 6, -0.18 | 68, -1.20 |
| 86.7 | A | 4, -0.19 | 6, -0.20 | 41, -0.76 |
| 88.3 | A | 4, -0.21 | 2, -0.07 | 64, -1.21 |
| 93.6 | A | 2, -0.12 | 5, -0.15 | 40, -0.85 |
| 95.3 | A | 1, -0.07 | 5, -0.18 | 54, -1.11 |
| 95.7 | A | 2, -0.14 | 5, -0.17 | 51, -1.05 |
| 97.6 | A | 3, -0.20 | 9, -0.27 | 43, -0.87 |
| 103.9 | A | 4, -0.24 | 7, -0.27 | 34, -0.82 |
| 106.5 | A | 2, -0.15 | 11, -0.38 | 36, -0.82 |
| 110.1 | A | 5, -0.33 | 4, -0.16 | 65, -1.52 |
| 110.8 | A | 3, -0.18 | 1, -0.06 | 50, -1.15 |
| 118.4 | A | 1, -0.09 | 9, -0.39 | 34, -0.88 |
| 119.5 | A | 1, -0.07 | 6, -0.26 | 43, -1.12 |
| 123.6 | A | 1, -0.06 | 23, -0.96 | 11, -0.29 |
| 125.5 | A | 1, -0.05 | 22, -0.95 | 22, -0.57 |
| 127.5 | A | 2, -0.21 | 8, -0.34 | 40, -1.05 |
| 130.8 | A | 2, -0.17 | 11, -0.51 | 27, -0.79 |
| 132.3 | A | 1, -0.10 | 8, -0.34 | 27, -0.71 |
| 135.2 | A | 3, -0.25 | 12, -0.54 | 19, -0.54 |
| 138.8 | A | 2, -0.18 | 12, -0.62 | 18, -0.51 |
| 139.4 | A | 6, -0.53 | 10, -0.45 | 11, -0.33 |
| 146.5 | A | 3, -0.57* | 10, -0.53 | 19, -0.63 |
| 147.2 | A | 8, -0.56* | 8, -0.39 | 21, -0.59 |
| 150.1 | A | 3, -0.29 | 18, -0.93 | 3, -0.10 |
| 153.0 | A | 8, -0.78 | 7, -0.35 | 17, -0.57 |
| 155.9 | A | 1, -0.11 | 14, -0.73 | 13, -0.46 |
| 158.3 | A | 2, -0.20 | 11, -0.63 | 29, -1.01 |
| 161.8 | A | 1, -0.08 | 16, -0.91 | 22, -0.78 |
| 167.5 | A | 4, -0.24 | 8, -0.42 | 17, -0.61 |
| 170.0 | A | 27, -3.22* | 10, -0.60 | 7, -0.28 |
| 172.7 | A | 1, -0.06 | 13, -0.80 | 12, -0.44 |
| 177.4 | A | 21, -1.64 | 10, -0.61 | 22, -0.91 |
| 178.7 | A | 3, -0.17 | 10, -0.66 | 24, -0.90 |
| 180.9 | A | 2, -0.29 | 3, -0.22 | 22, -1.02 |
| 183.5 | A | 6, -0.64 | 13, -1.00 | 28, -0.98 |
| 184.8 | A | 0, -0.03 | 18, -1.04 | 16, -0.53 |
| 188.3 | A | 2, -0.23 | 31, -1.92 | 5, -0.22 |
| 191.3 | A | 4, -0.51 | 10, -0.54 | 10, -0.41 |
| 196.3 | A | 2, -0.21 | 12, -0.77 | 20, -0.77 |
| 200.8 | A | 3, -0.39 | 25, -1.72 | 20, -0.95 |
| 202.5 | A | 1, -0.13 | 20, -1.38 | 11, -0.48 |
| 206.3 | A | 1, -0.21 | 22, -1.69 | 5, -0.22 |
| 207.6 | A | 4, -0.47 | 17, -1.12 | 23, -0.94 |
| 213.3 | A | 5, -0.64 | 17, -1.23 | 14, -0.81 |
| 217.3 | A | 2, -0.27 | 9, -0.67 | 13, -0.77 |
| 219.7 | A | 10, -1.38 | 5, -0.34 | 51, -2.05 |
| 222.1 | A | 1, -0.14 | 12, -0.87 | 24, -1.19 |
| 225.9 | A | 8, -1.23 | 7, -0.53 | 26, -1.13 |
| 227.7 | A | 3, -0.40 | 14, -1.15 | 4, -0.19 |
| 229.0 | A | 7, -0.57 | 12, -0.87 | 8, -0.31 |
| 233.9 | A | 1, -0.18 | 11, -0.95 | 9, -0.40 |
| 238.6 | A | 4, -0.53 | 14, -1.17 | 8, -0.40 |
| 243.7 | A | 5, -0.67 | 16, -1.40 | 6, -0.28 |
| 244.9 | A | 1, -0.10 | 16, -1.38 | 4, -0.18 |
| 249.0 | A | 6, -1.06 | 20, -1.69 | 7, -0.33 |
| 250.2 | A | 2, -0.16 | 13, -1.29 | 4, -0.20 |
| 251.0 | A | 7, -1.30 | 15, -1.11 | 3, -0.15 |
| 255.1 | A | 4, -0.56 | 19, -1.57 | 4, -0.20 |
| 261.8 | A | 12, -2.19 | 15, -1.48 | 5, -0.28 |
| 265.8 | A | 2, -0.21 | 22, -1.98 | 5, -0.28 |
| 266.0 | A | 5, -0.88 | 17, -1.54 | 2, -0.09 |
| 272.4 | A | 1, -0.17 | 11, -1.18 | 2, -0.10 |
| 274.2 | A | 4, -0.68 | 23, -2.18 | 6, -0.35 |
| 281.1 | A | 1, 0.02* | 37, -3.39 | 2, -0.13 |
| 283.8 | A | 12, -3.07* | 8, -0.79 | 3, -0.16 |
| 286.2 | A | 2, -0.48 | 15, -2.27* | 2, -0.11 |
| 290.6 | A | 12, -2.43* | 36, -3.38* | 3, -0.18 |
| 293.0 | A | 19, -1.38* | 24, -1.91 | 5, -0.31 |
| 296.0 | A | 2, -0.16 | 34, -3.05 | 2, -0.12 |
| 300.7 | A | 24, -6.21 | 28, -3.00 | 6, -0.41 |
| 304.3 | A | 2, -0.39 | 28, -2.97 | 3, -0.22 |
| 307.3 | A | 7, -1.24* | 34, -3.75 | 3, -0.22 |
| 311.1 | A | 24, -2.34* | 22, -2.39 | 6, -0.40 |
| 312.8 | A | 3, -0.31 | 25, -2.53 | 2, -0.12 |
| 313.5 | A | 2, -0.15 | 21, -2.17 | 2, -0.15 |
| 315.7 | A | 1, -0.08 | 32, -3.63* | 3, -0.18 |
| 316.6 | A | 0, -0.02 | 25, -2.21 | 1, -0.07 |
| 324.0 | A | 2, -0.37 | 32, -3.50 | 4, -0.29 |
| 325.8 | A | 3, -0.40 | 30, -3.46 | 4, -0.25 |
| 330.9 | A | 0, -0.07 | 20, -2.16 | 2, -0.12 |
| 335.9 | A | 0, -0.04 | 46, -4.96 | 4, -0.26 |
| 338.5 | A | 5, -0.71 | 30, -3.47 | 4, -0.31 |
| 343.4 | A | 0, -0.07 | 29, -3.32 | 3, -0.18 |
| 355.2 | A | 10, -1.83 | 36, -4.53 | 4, -0.29 |
| 358.3 | A | 0, -0.04 | 38, -3.91* | 3, -0.21 |
| 359.4 | A | 0, -0.04 | 49, -6.69* | 3, -0.24 |
| 363.7 | A | 0, -0.10 | 31, -3.98 | 1, -0.08 |
| 365.6 | A | 1, -0.15 | 34, -4.36 | 1, -0.08 |
| 367.3 | A | 0, -0.10 | 27, -3.23 | 2, -0.16 |
| 370.7 | A | 0, -0.08 | 44, -5.17 | 0, -0.03 |
| 373.4 | A | 1, -0.12 | 32, -3.77 | 2, -0.13 |
| 381.7 | A | 1, -0.29 | 41, -5.25 | 1, -0.06 |
| 386.9 | A | 0, -0.11 | 42, -5.61 | 1, -0.06 |
| 390.5 | A | 1, -0.37 | 52, -6.59 | 1, -0.12 |
| 392.6 | A | 2, -0.48 | 36, -4.40 | 1, -0.07 |
| 402.3 | A | 1, -0.32 | 34, -4.89 | 0, -0.04 |
| 405.1 | A | 4, -2.15 | 38, -6.02 | 1, -0.08 |
| 409.2 | A | 9, -3.98 | 22, -3.01 | 2, -0.14 |
| 412.2 | A | 5, -2.45* | 42, -5.95 | 1, -0.08 |
| 414.1 | A | 4, -1.67* | 32, -3.88 | 1, -0.10 |
| 418.5 | A | 5, -1.22 | 45, -5.58 | 0, -0.04 |
| 424.2 | A | 5, -0.75* | 45, -6.63 | 2, -0.17 |
| 425.6 | A | 7, 0.29* | 43, -5.70 | 1, -0.09 |
| 429.0 | A | 18, 0.41* | 31, -5.47* | 2, -0.20 |
| 430.0 | A | 23, -17.04* | 33, -3.45* | 3, -0.22 |
| 432.2 | A | 18, 0.37* | 28, -3.71 | 2, -0.18 |
| 435.3 | A | 52, -19.79* | 13, -1.38 | 3, -0.27 |
| 441.6 | A | 40, -7.64* | 19, -3.28* | 3, -0.24 |
| 443.8 | A | 14, -3.19 | 25, -3.96 | 3, -0.27 |
| 445.9 | A | 22, -1.91 | 22, -2.22 | 2, -0.18 |
| 448.8 | A | 10, -1.98 | 15, -2.22 | 6, -0.54 |
| 453.8 | A | 5, -1.83 | 22, -3.48 | 1, -0.07 |
| 458.4 | A | 11, -4.40 | 24, -3.56 | 2, -0.19 |
| 462.3 | A | 2, -0.34 | 25, -3.73 | 1, -0.07 |
| 462.8 | A | 16, -4.74* | 26, -3.77 | 2, -0.15 |
| 466.1 | A | 3, -0.58 | 37, -5.30 | 0, -0.03 |
| 472.9 | A | 5, -1.76 | 36, -5.26 | 0, -0.04 |
| 476.9 | A | 13, -4.00* | 33, -5.36 | 2, -0.16 |
| 478.9 | A | 3, -1.64* | 38, -5.34 | 1, -0.08 |
| 484.8 | A | 12, -5.57* | 34, -4.97 | 1, -0.09 |
| 489.8 | A | 5, -3.19* | 30, -5.11 | 1, -0.15 |
| 494.5 | A | 7, -2.19 | 31, -4.40 | 2, -0.16 |
| 498.1 | A | 42, -7.69* | 13, -1.96 | 3, -0.35 |
| 503.8 | A | 31, -5.36* | 15, -2.15 | 2, -0.24 |
| 511.9 | A | 9, -5.75* | 13, -1.76 | 1, -0.14 |
| 514.0 | A | 5, -1.42 | 31, -5.51 | 1, -0.10 |
| 528.4 | A | 22, -8.46* | 22, -3.65 | 3, -0.34 |
| 536.4 | A | 3, -0.41 | 35, -5.85 | 1, -0.12 |
| 545.0 | A | 28, -2.38* | 30, -5.67 | 2, -0.21 |
| 548.1 | A | 58, -19.82* | 15, -1.84 | 4, -0.42 |
| 556.3 | A | 3, 1.55* | 34, -5.87 | 1, -0.10 |
| 575.1 | A | 22, 1.17* | 31, -7.38 | 2, -0.27 |
| 577.0 | A | 54, -25.78* | 19, -1.66 | 4, -0.51 |
| 596.2 | A | 77, -27.59* | 5, -1.16 | 5, -0.64 |
| 598.7 | A | 71, -20.37 | 7, -1.08 | 6, -0.73 |

For a small change of mass, or a mode that the element dominates, and unless the mode mixes with a near one of its own symmetry, a shift is close to ω[√(1 − s(1 − m/m′)) − 1], where m and m′ are the two masses and s is the element's share of the kinetic energy. That is exact for a diatomic molecule, and for any mode to first order in the change of mass. For the mode at 599 cm⁻¹ (A) with ¹⁸O that is 598.7 × [√(1 − 0.708 × 0.1111) − 1] = -24.04 cm⁻¹, against -20.37 from the whole matrix. The shifts are harmonic, and leave out the change of volume and the disorder of a mixture of isotopes.

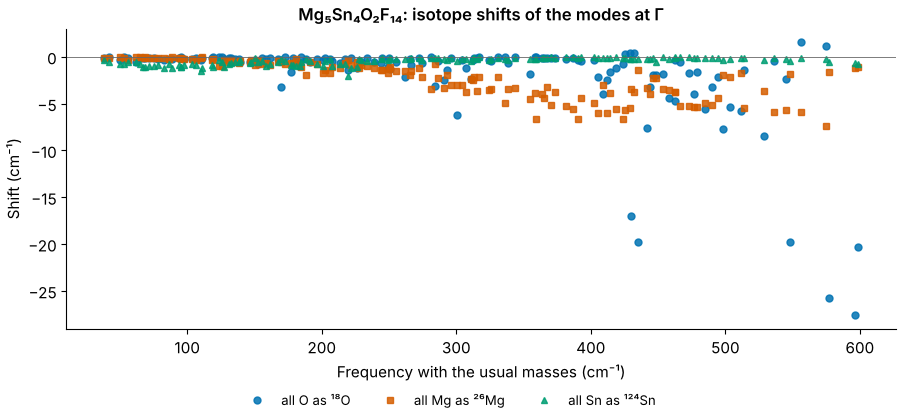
How far each real mode at Γ of ordering F1-1 (P1) moves when all atoms of one element are given another isotope's mass.

## Ordering F1-4 (P1)

It stands for 13% of the polymorph at 300 K. Its modes are its own, so what follows isn't averaged with other orderings.

The modes are from r²SCAN+rVV10, in our DFT code.

Changing an isotope changes the masses and leaves the force constants alone, so the shifts show which atoms each line belongs to. The dynamical matrix was built again from the force constants that were calculated for the vibrations at Γ, with each of the elements below in turn given another mass, and modes were paired by the overlap of their eigenvectors. A star marks a pair whose squared overlap is under 0.7, where the new mass mixes neighbouring modes and the shift means little. The masses are physical constants.

| Element | Usual mass (amu) | Substituted mass (amu) |
| --- | --- | --- |
| O | 15.999 | 17.999 |
| Mg | 24.305 | 25.983 |
| Sn | 118.710 | 123.905 |

| cm⁻¹ | Symmetry | O's share (%), and shift with ¹⁸O (cm⁻¹) | Mg's share (%), and shift with ²⁶Mg (cm⁻¹) | Sn's share (%), and shift with ¹²⁴Sn (cm⁻¹) |
| --- | --- | --- | --- | --- |
| 37.5 | A | 2, -0.04 | 8, -0.10 | 56, -0.45 |
| 43.9 | A | 2, -0.06 | 3, -0.04 | 69, -0.65 |
| 44.1 | A | 3, -0.08 | 9, -0.13 | 62, -0.58 |
| 51.9 | A | 5, -0.17 | 3, -0.05 | 78, -0.87 |
| 54.9 | A | 2, -0.07 | 11, -0.20 | 42, -0.52 |
| 55.6 | A | 3, -0.11 | 10, -0.18 | 60, -0.69 |
| 62.2 | A | 2, -0.07 | 6, -0.12 | 61, -0.82 |
| 63.9 | A | 5, -0.21 | 2, -0.05 | 69, -0.92 |
| 72.7 | A | 1, -0.06 | 1, -0.03 | 76, -1.17 |
| 74.3 | A | 3, -0.15 | 7, -0.18 | 54, -0.87 |
| 76.4 | A | 4, -0.21 | 4, -0.09 | 70, -1.13 |
| 82.9 | A | 2, -0.12 | 3, -0.10 | 64, -1.15 |
| 85.7 | A | 3, -0.17 | 4, -0.12 | 52, -1.03 |
| 86.9 | A | 7, -0.41 | 8, -0.23 | 53, -0.94 |
| 90.5 | A | 6, -0.31 | 5, -0.17 | 53, -1.06 |
| 93.2 | A | 3, -0.18 | 7, -0.21 | 48, -0.95 |
| 96.2 | A | 1, -0.06 | 7, -0.24 | 51, -1.08 |
| 99.2 | A | 3, -0.19 | 2, -0.08 | 70, -1.46 |
| 101.9 | A | 3, -0.22 | 7, -0.26 | 44, -0.96 |
| 105.3 | A | 2, -0.12 | 7, -0.25 | 47, -1.05 |
| 110.1 | A | 3, -0.21 | 9, -0.35 | 24, -0.56 |
| 116.9 | A | 1, -0.06 | 11, -0.46 | 45, -1.17 |
| 119.4 | A | 5, -0.40 | 7, -0.27 | 36, -1.00 |
| 123.3 | A | 1, -0.09 | 5, -0.25 | 46, -1.16 |
| 124.2 | A | 4, -0.31 | 8, -0.34 | 30, -0.79 |
| 125.4 | A | 3, -0.23 | 16, -0.69 | 20, -0.49 |
| 128.7 | A | 2, -0.13 | 9, -0.43 | 33, -0.91 |
| 130.9 | A | 2, -0.17 | 16, -0.72 | 20, -0.52 |
| 134.6 | A | 1, -0.08 | 12, -0.55 | 16, -0.46 |
| 137.8 | A | 2, -0.20 | 13, -0.59 | 29, -0.86 |
| 140.6 | A | 3, -0.29 | 10, -0.51 | 11, -0.33 |
| 143.7 | A | 5, -0.50 | 7, -0.37 | 21, -0.71 |
| 145.3 | A | 5, -0.50 | 11, -0.55 | 27, -0.75 |
| 149.9 | A | 5, -0.48 | 5, -0.29 | 31, -0.99 |
| 152.8 | A | 2, -0.21 | 16, -0.84 | 15, -0.47 |
| 158.3 | A | 6, -0.73 | 7, -0.37 | 39, -1.32 |
| 159.5 | A | 12, -1.22 | 10, -0.58 | 11, -0.39 |
| 160.6 | A | 7, -0.59 | 8, -0.44 | 14, -0.46 |
| 162.3 | A | 2, -0.15 | 11, -0.60 | 15, -0.48 |
| 165.2 | A | 5, -0.53 | 12, -0.68 | 18, -0.64 |
| 169.2 | A | 5, -0.44 | 19, -1.08 | 15, -0.53 |
| 175.6 | A | 1, -0.11 | 6, -0.38 | 15, -0.56 |
| 177.3 | A | 0, -0.05 | 16, -0.98 | 13, -0.51 |
| 179.4 | A | 6, -0.66 | 6, -0.38 | 18, -0.74 |
| 181.0 | A | 1, -0.10 | 12, -0.76 | 19, -0.75 |
| 183.8 | A | 3, -0.31 | 9, -0.58 | 17, -0.61 |
| 188.2 | A | 1, -0.11 | 10, -0.69 | 14, -0.54 |
| 192.2 | A | 2, -0.30 | 26, -1.80 | 12, -0.50 |
| 195.6 | A | 2, -0.20 | 27, -1.72 | 6, -0.26 |
| 199.6 | A | 0, -0.06 | 18, -1.25 | 7, -0.39 |
| 200.5 | A | 3, -0.46 | 19, -1.32 | 6, -0.26 |
| 202.1 | A | 5, -0.53 | 10, -0.67 | 29, -1.24 |
| 205.4 | A | 2, -0.24 | 25, -1.75 | 12, -0.57 |
| 209.5 | A | 1, -0.07 | 9, -0.74 | 26, -1.18 |
| 213.1 | A | 3, -0.38 | 14, -1.05 | 23, -1.12 |
| 217.7 | A | 2, -0.25 | 17, -1.32 | 26, -1.24 |
| 218.3 | A | 3, -0.51 | 15, -0.93 | 21, -0.62 |
| 222.0 | A | 4, -0.62 | 11, -0.86 | 12, -0.56 |
| 223.5 | A | 2, -0.21 | 15, -1.11 | 7, -0.31 |
| 227.8 | A | 0, -0.06 | 12, -0.91 | 6, -0.28 |
| 233.0 | A | 12, -1.94 | 13, -1.08 | 11, -0.54 |
| 237.4 | A | 2, -0.49 | 18, -1.52 | 3, -0.17 |
| 239.2 | A | 9, -0.96 | 10, -0.92 | 11, -0.55 |
| 240.6 | A | 6, -1.01 | 13, -1.02 | 7, -0.35 |
| 243.6 | A | 15, -1.87 | 8, -0.68 | 11, -0.54 |
| 249.8 | A | 2, -0.21 | 11, -0.98 | 3, -0.17 |
| 250.4 | A | 10, -1.31 | 22, -1.91 | 5, -0.26 |
| 253.2 | A | 3, -0.53 | 14, -1.24 | 3, -0.15 |
| 256.7 | A | 4, -0.59 | 23, -2.03 | 4, -0.23 |
| 260.6 | A | 4, -0.67 | 24, -2.09 | 3, -0.17 |
| 265.1 | A | 2, -0.36 | 22, -2.43* | 3, -0.19 |
| 266.0 | A | 4, -0.54 | 30, -2.46* | 3, -0.18 |
| 270.2 | A | 1, -0.26 | 10, -0.87 | 2, -0.09 |
| 272.2 | A | 2, -0.28 | 13, -1.25 | 5, -0.28 |
| 275.9 | A | 1, -0.29 | 18, -1.67 | 5, -0.28 |
| 281.9 | A | 6, -1.94* | 16, -1.84 | 4, -0.26 |
| 283.8 | A | 8, -1.54* | 29, -2.42 | 3, -0.16 |
| 292.2 | A | 13, -3.44* | 32, -3.48 | 5, -0.30 |
| 293.1 | A | 2, -0.34 | 11, -1.15 | 2, -0.09 |
| 295.1 | A | 23, -1.68* | 21, -2.10 | 6, -0.37 |
| 298.7 | A | 1, -0.52 | 35, -3.26 | 2, -0.15 |
| 301.7 | A | 7, -1.77* | 20, -2.09 | 3, -0.22 |
| 304.0 | A | 18, -1.85* | 14, -1.56 | 4, -0.28 |
| 309.3 | A | 3, -0.58 | 27, -2.91 | 3, -0.21 |
| 311.7 | A | 5, -0.88 | 22, -2.05* | 2, -0.15 |
| 312.8 | A | 2, -0.28 | 34, -3.87* | 3, -0.23 |
| 313.2 | A | 1, -0.19 | 38, -3.83 | 4, -0.24 |
| 316.5 | A | 3, -0.57 | 22, -2.31 | 1, -0.07 |
| 321.3 | A | 4, -0.77 | 27, -2.70 | 3, -0.20 |
| 324.7 | A | 2, -0.47 | 28, -3.25 | 2, -0.12 |
| 329.9 | A | 4, -0.84 | 30, -3.45 | 4, -0.25 |
| 331.6 | A | 9, -1.85 | 29, -3.36 | 4, -0.30 |
| 333.8 | A | 3, -0.48 | 32, -3.49 | 3, -0.23 |
| 339.8 | A | 3, -0.67 | 39, -4.29 | 5, -0.36 |
| 347.1 | A | 2, -0.55 | 26, -3.72 | 4, -0.26 |
| 348.6 | A | 3, -0.67 | 25, -2.90 | 3, -0.19 |
| 350.9 | A | 4, -0.80 | 35, -3.87 | 4, -0.32 |
| 354.7 | A | 2, -0.57 | 39, -4.60 | 4, -0.28 |
| 358.1 | A | 2, -0.54 | 31, -4.21 | 3, -0.23 |
| 362.7 | A | 9, -1.86 | 35, -3.85 | 4, -0.33 |
| 364.8 | A | 0, -0.10 | 26, -3.14 | 3, -0.22 |
| 370.1 | A | 2, -0.51 | 31, -3.86 | 2, -0.13 |
| 375.0 | A | 3, -0.68 | 38, -4.40 | 1, -0.07 |
| 380.2 | A | 2, -0.57 | 37, -5.69* | 1, -0.05 |
| 381.3 | A | 3, -0.83 | 44, -4.64* | 1, -0.11 |
| 383.5 | A | 1, -0.30 | 37, -4.53 | 1, -0.08 |
| 387.2 | A | 6, -1.62 | 35, -4.58 | 2, -0.14 |
| 390.7 | A | 2, -0.68 | 29, -3.84 | 2, -0.13 |
| 397.9 | A | 7, -2.98 | 39, -5.06 | 1, -0.11 |
| 407.3 | A | 6, -4.03* | 39, -5.94* | 2, -0.15 |
| 408.3 | A | 6, -1.01* | 43, -5.46* | 1, -0.12 |
| 411.0 | A | 8, -2.53 | 38, -4.81 | 2, -0.14 |
| 417.4 | A | 10, -3.66* | 29, -4.42* | 3, -0.26 |
| 419.9 | A | 8, -3.39* | 39, -5.62* | 1, -0.06 |
| 420.3 | A | 5, -0.69 | 43, -4.98* | 1, -0.13 |
| 425.9 | A | 3, -0.96 | 27, -4.56 | 2, -0.18 |
| 428.4 | A | 10, -2.23* | 15, -1.26* | 7, -0.61 |
| 431.1 | A | 6, -1.66 | 44, -6.71* | 2, -0.15 |
| 432.8 | A | 30, -10.37* | 21, -2.64 | 4, -0.31 |
| 436.3 | A | 30, -3.81* | 22, -2.95 | 2, -0.20 |
| 440.9 | A | 4, -0.48 | 35, -4.97 | 1, -0.07 |
| 442.6 | A | 40, -8.94* | 27, -3.52 | 2, -0.15 |
| 448.5 | A | 7, -1.20 | 25, -3.47 | 3, -0.24 |
| 452.3 | A | 9, -1.82 | 25, -3.75 | 0, -0.03 |
| 453.6 | A | 7, -1.53 | 27, -4.14 | 2, -0.14 |
| 459.6 | A | 3, -0.61 | 38, -5.71 | 0, -0.03 |
| 463.4 | A | 2, -0.83 | 38, -5.80 | 0, -0.04 |
| 466.7 | A | 9, -2.40 | 34, -4.89 | 0, -0.04 |
| 472.8 | A | 11, -2.79 | 26, -3.85 | 2, -0.17 |
| 479.0 | A | 11, -4.73 | 31, -4.71 | 1, -0.09 |
| 481.8 | A | 11, -2.34 | 37, -5.07 | 0, -0.04 |
| 489.0 | A | 9, 0.88* | 39, -5.97 | 1, -0.11 |
| 492.8 | A | 4, -2.29 | 38, -5.69 | 1, -0.10 |
| 496.6 | A | 24, -15.75* | 28, -4.46 | 2, -0.17 |
| 509.8 | A | 30, -7.22 | 16, -2.66 | 2, -0.26 |
| 511.1 | A | 63, -15.45* | 11, -1.56 | 3, -0.36 |
| 519.3 | A | 16, -5.94 | 31, -5.09 | 1, -0.11 |
| 524.6 | A | 29, -3.29* | 22, -3.84 | 1, -0.16 |
| 527.2 | A | 34, -12.68* | 22, -4.11 | 2, -0.23 |
| 531.5 | A | 12, -3.32 | 34, -4.88 | 2, -0.20 |
| 547.9 | A | 3, -1.00 | 31, -5.11 | 1, -0.09 |
| 552.5 | A | 5, -0.83 | 39, -6.67 | 1, -0.06 |
| 574.2 | A | 76, -23.39* | 4, -0.66 | 6, -0.76 |
| 584.5 | A | 64, -19.95 | 10, -1.91 | 5, -0.64 |
| 591.8 | A | 14, 1.29* | 36, -6.96 | 1, -0.15 |
| 601.6 | A | 61, -23.72* | 13, -2.06 | 5, -0.60 |
| 650.6 | A | 79, -28.33 | 7, -1.32 | 4, -0.57 |

For a small change of mass, or a mode that the element dominates, and unless the mode mixes with a near one of its own symmetry, a shift is close to ω[√(1 − s(1 − m/m′)) − 1], where m and m′ are the two masses and s is the element's share of the kinetic energy. That is exact for a diatomic molecule, and for any mode to first order in the change of mass. For the mode at 651 cm⁻¹ (A) with ¹⁸O that is 650.6 × [√(1 − 0.788 × 0.1111) − 1] = -29.12 cm⁻¹, against -28.33 from the whole matrix. The shifts are harmonic, and leave out the change of volume and the disorder of a mixture of isotopes.

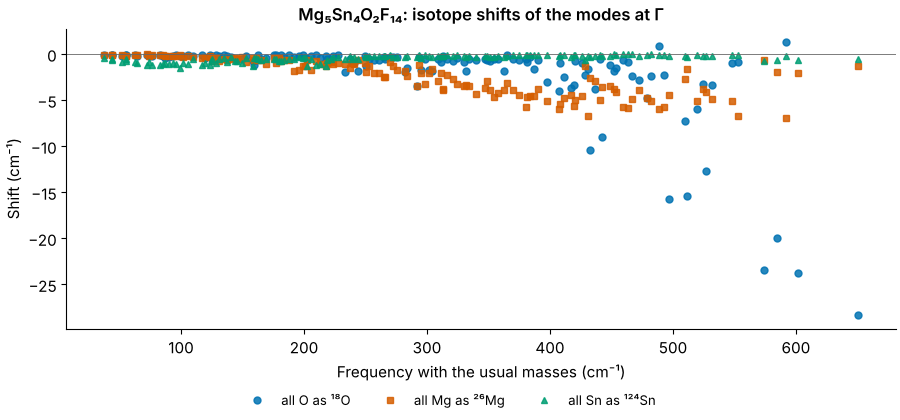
How far each real mode at Γ of ordering F1-4 (P1) moves when all atoms of one element are given another isotope's mass.
